# Band edges against the vacuum: Ca3Cr2Ga2O3F18, polymorph F1

The nominal charges in Ca3Cr2Ga2O3F18 are Ca +2, Cr +6, Ga +3, O -2 and F -1.

## Set-up

The slabs are cut from F1-1, the ordering of polymorph F1 that stands for the most weight at 300 K, 85%. Some spins start up and the others down, as in the lowest order that fits the crystal's cell. No other order or filling of the orbitals was tried in the slabs. U is 2.2 eV on Cr, as calculated for this crystal. The crystal's cell and atoms were relaxed without U, and are kept. The slabs are those of the surface energies, with the same indices.

A crystal's levels have no zero of their own, so a slab ties them to the vacuum. A thin slab's own levels are moved by its faces and by confinement, so the crystal's edges are carried into it instead, by the potential at the cores of the atoms in its middle. The ionisation energy runs from the valence top to the vacuum, and the electron affinity from the conduction bottom. Both depend on the face, through its dipole.

## The crystal

In r²SCAN+rVV10+U on a 3×2×2 mesh, VASP printed the potential at each atom's core, and the levels at the k-points of the two edges:

```
 average (electrostatic) potential at core
       1-124.5255       2-124.5204       3-124.4212       4-124.5209       5-124.5147
       6-124.4213       7-119.8505       8-120.1736       9-121.0270      10-120.4759
      11-119.7618      12-120.6808      13-120.1344      14-120.2474      15-120.6436
      16-120.3857      17-119.7552      18-120.5279      19-120.6722      20-119.4683
      21-119.5072      22-120.2729      23-119.8852      24-120.9370      25-119.8523
      26-120.1754      27-121.0247      28-120.4823      29-119.7636      30-120.6786
      31-120.1368      32-120.2472      33-120.6412      34-120.3820      35-119.7608
      36-120.5326      37-120.6744      38-119.4596      39-119.5129      40-120.2797
      41-119.8853      42-120.9337      43-100.4332      44-100.6904      45-100.4609
      46-100.4276      47-100.6933      48-100.4679      49-101.8712      50-105.0464
      51-101.9030      52-105.0466      53-118.5653      54-118.4714      55-118.5670
      56-118.4718

 spin component 2
 k-point     1 :       0.0000    0.0000    0.0000
  band No.  band energies     occupation 
    226       0.2412      1.00000
    227       0.7748      1.00000
    228       0.8355      1.00000
    229       2.3501      0.00000
    230       2.6137      0.00000
    231       3.2923      0.00000

 spin component 2
 k-point     3 :       0.0000    0.5000    0.0000
  band No.  band energies     occupation 
    226       0.2403      1.00000
    227       0.7748      1.00000
    228       0.8351      1.00000
    229       2.3487      0.00000
    230       2.6142      0.00000
    231       3.2927      0.00000
```

The highest filled level is 0.836 eV and the lowest empty one 2.349, on the crystal's own zero. The gap on this mesh is 1.513 eV.

## The (001) face

The slab has 56 atoms in 1 repeat of the crystal, and as cut is 12.2 Å thick. No thicker one was run in DFT.

This is VASP's electrostatic energy of an electron, averaged over planes, on the slab's own zero. Each pair is a height above the slab's middle in Å and the energy in eV.

```
−13.11 1.512; −12.61 1.512; −12.11 1.512; −11.61 1.512; −11.11 1.512; −10.61 1.512; −10.11 1.512; −9.61 1.512; −9.11 1.512; −8.61 1.512; −8.11 1.511; −7.61 1.503; −7.11 1.449; −6.61 1.043; −6.11 −0.867; −5.61 −2.936; −5.11 −3.836; −4.61 −5.145; −4.11 −6.070; −3.61 −7.402; −3.11 −10.176; −2.61 −5.931; −2.11 −4.615; −1.61 −4.078; −1.11 −6.819; −0.61 −5.149; −0.11 −3.335; 0.39 −3.311; 0.89 0.325; 1.39 −1.081; 1.89 −2.861; 2.39 −4.738; 2.89 −6.998; 3.39 −4.267; 3.89 −2.263; 4.39 −1.058; 4.89 −3.074; 5.39 0.303; 5.89 1.490; 6.39 3.457; 6.89 4.793; 7.39 4.956; 7.89 4.977; 8.39 4.980; 8.89 4.981; 9.39 4.981; 9.89 4.980; 10.39 4.980; 10.89 4.980; 11.39 4.980; 11.89 4.980; 12.39 4.980; 12.89 4.980
```

The vacuum level, read 1.5 Å from the cell's edge, is 1.512 eV below the slab and 4.980 above it. It changes by 0.000 eV over the next 0.7 Å inward.

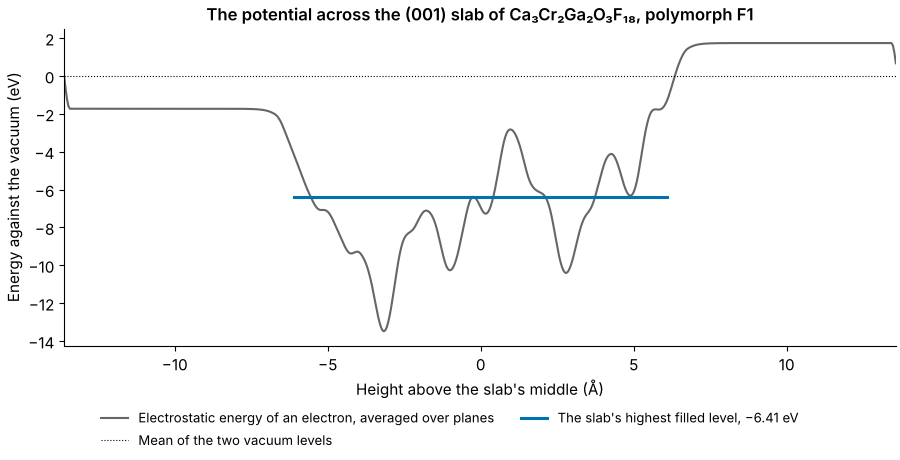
The potential across the (001) slab in r²SCAN+rVV10+U, with the slab's own highest filled level. The step at the cell's edge is the dipole correction.

VASP printed the potential at each atom's core, and the levels at the k-points of the slab's highest filled one and its lowest empty one:

```
 average (electrostatic) potential at core
       1-131.3217       2-131.2959       3-129.1847       4-128.6638       5-128.6664
       6-127.0134       7-125.3791       8-125.2923       9-125.0154      10-125.2253
      11-125.9831      12-125.8097      13-126.6396      14-126.0339      15-125.8878
      16-124.8687      17-125.6513      18-126.0451      19-124.8073      20-125.5843
      21-125.5103      22-125.9854      23-124.8993      24-124.8948      25-123.3474
      26-124.0796      27-123.6898      28-123.0998      29-123.8275      30-123.2007
      31-123.4680      32-123.2050      33-123.5699      34-122.7809      35-123.6049
      36-122.7867      37-123.2162      38-122.5272      39-123.5007      40-123.4335
      41-122.5884      42-123.4766      43-107.2066      44-106.0601      45-105.0554
      46-105.0223      47-103.7409      48-103.6940      49-107.1594      50-109.7609
      51-105.4835      52-107.9508      53-124.4073      54-124.2065      55-121.6126
      56-121.5576

 spin component 2
 k-point     3 :       0.0000    0.5000    0.0000
  band No.  band energies     occupation 
    226      -3.3315      1.00000
    227      -3.2710      1.00000
    228      -3.1614      0.93671
    229      -3.0937      0.04789
    230      -2.8571      0.00000
    231      -2.4107      0.00000

 spin component 2
 k-point     1 :       0.0000    0.0000    0.0000
  band No.  band energies     occupation 
    226      -3.3315      1.00000
    227      -3.2720      1.00000
    228      -3.1638      0.94938
    229      -3.0948      0.05327
    230      -2.8566      0.00000
    231      -2.4090      0.00000
```

The potential at each atom's core, in eV, is compared with that at the same site of the crystal. The atoms marked as inner give the shift between the two zeros, and the others show how far the face's influence reaches.

| Atom | Height (Å) | In the slab | In the crystal | Shift | Inner |
| --- | --- | --- | --- | --- | --- |
| O 2 | −6.08 | −131.296 | −124.525 | −6.770 |  |
| O 1 | −5.65 | −131.322 | −124.520 | −6.801 |  |
| F 7 | −5.43 | −125.379 | −119.507 | −5.872 |  |
| Ca 43 | −5.12 | −107.207 | −100.690 | −6.516 |  |
| F 8 | −4.99 | −125.292 | −120.174 | −5.119 |  |
| F 9 | −4.57 | −125.015 | −120.134 | −4.881 |  |
| F 10 | −4.50 | −125.225 | −119.850 | −5.375 |  |
| F 12 | −4.33 | −125.810 | −119.885 | −5.925 |  |
| F 11 | −4.15 | −125.983 | −120.386 | −5.597 |  |
| Ga 53 | −3.75 | −124.407 | −118.471 | −5.936 |  |
| Cr 49 | −3.50 | −107.159 | −101.903 | −5.256 |  |
| Ca 44 | −3.38 | −106.060 | −100.468 | −5.592 |  |
| F 14 | −3.17 | −126.034 | −120.280 | −5.754 |  |
| F 13 | −3.10 | −126.640 | −120.674 | −5.965 |  |
| F 15 | −3.04 | −125.888 | −120.679 | −5.209 |  |
| F 16 | −2.89 | −124.869 | −119.460 | −5.409 |  |
| Ga 54 | −2.69 | −124.207 | −118.567 | −5.640 |  |
| F 17 | −2.45 | −125.651 | −120.482 | −5.169 |  |
| F 18 | −2.21 | −126.045 | −120.533 | −5.513 | yes |
| F 19 | −2.06 | −124.807 | −119.764 | −5.044 | yes |
| F 20 | −1.87 | −125.584 | −120.247 | −5.337 | yes |
| F 21 | −1.49 | −125.510 | −120.641 | −4.869 | yes |
| Cr 50 | −1.25 | −109.761 | −105.047 | −4.714 | yes |
| F 22 | −1.21 | −125.985 | −121.025 | −4.961 | yes |
| F 23 | −0.93 | −124.899 | −119.761 | −5.138 | yes |
| O 3 | −0.86 | −129.185 | −124.421 | −4.763 | yes |
| Ca 45 | −0.82 | −105.055 | −100.428 | −4.628 | yes |
| Ca 46 | −0.24 | −105.022 | −100.693 | −4.329 | yes |
| O 4 | 0.17 | −128.664 | −124.515 | −4.149 | yes |
| F 24 | 0.24 | −124.895 | −120.934 | −3.961 | yes |
| O 5 | 0.33 | −128.666 | −124.521 | −4.146 | yes |
| F 25 | 0.50 | −123.347 | −119.513 | −3.834 | yes |
| F 26 | 0.83 | −124.080 | −120.175 | −3.904 | yes |
| F 27 | 1.28 | −123.690 | −120.137 | −3.553 | yes |
| F 28 | 1.42 | −123.100 | −119.852 | −3.248 | yes |
| F 29 | 1.69 | −123.828 | −120.382 | −3.445 | yes |
| F 30 | 1.77 | −123.201 | −119.885 | −3.315 | yes |
| Ga 55 | 2.15 | −121.613 | −118.472 | −3.141 | yes |
| Cr 51 | 2.40 | −105.484 | −101.871 | −3.612 |  |
| F 31 | 2.63 | −123.468 | −120.672 | −2.796 |  |
| Ca 47 | 2.79 | −103.741 | −100.461 | −3.280 |  |
| F 32 | 2.81 | −123.205 | −120.273 | −2.932 |  |
| F 34 | 2.91 | −122.781 | −119.468 | −3.313 |  |
| F 33 | 3.23 | −123.570 | −120.681 | −2.889 |  |
| Ga 56 | 3.23 | −121.558 | −118.565 | −2.992 |  |
| F 35 | 3.48 | −123.605 | −120.476 | −3.129 |  |
| F 37 | 3.74 | −123.216 | −119.762 | −3.454 |  |
| F 36 | 3.75 | −122.787 | −120.528 | −2.259 |  |
| F 38 | 3.95 | −122.527 | −120.247 | −2.280 |  |
| F 39 | 4.37 | −123.501 | −120.644 | −2.857 |  |
| Ca 48 | 4.76 | −103.694 | −100.433 | −3.261 |  |
| F 41 | 4.94 | −122.588 | −119.755 | −2.833 |  |
| Cr 52 | 4.98 | −107.951 | −105.046 | −2.904 |  |
| F 40 | 5.06 | −123.433 | −121.027 | −2.406 |  |
| O 6 | 5.84 | −127.013 | −124.421 | −2.592 |  |
| F 42 | 6.13 | −123.477 | −120.937 | −2.540 |  |

The 20 inner atoms' mean shift is −4.300 eV, with a scatter of 0.154 about a slope that, if it went on, would drop 3.22 eV from the middle to a side.

No band edges are taken from this face, since its two sides differ, and its middle holds a field of about 0.5 V/Å, in a slab 12 Å thick. Its own highest filled level lies 4.67 and 8.14 eV under the vacuum below and above.

## Limits

The faces are clean and in vacuum. Water, adsorbates or another termination add dipoles, which would move these levels. Spin–orbit coupling is left out, and would move an edge that lies on a heavy element. An edge that lies in a shell with a U moves with that U, whose own error isn't in the bar, and multiplets are left out. (001) gives no band edges, since its two sides differ, and its middle holds a field of about 0.5 V/Å, in a slab 12 Å thick.
